# Polymorphs under pressure: BaMgZnCd2O5, polymorph F1

DFT here is VASP in r²SCAN+rVV10.

The nominal charges in BaMgZnCd2O5 are Ba +2, Mg +2, Zn +2, Cd +2 and O -2.

## The polymorphs of BaMgZnCd2O5 under pressure

Pressure favours the denser polymorph, since its free energy rises at a rate equal to its volume. All are counted from F1, which has the lowest free energy at 300 K among those calculated in DFT, though it need not have the lowest static energy. To first order, one that lies ΔF above it and differs in volume by ΔV overtakes it at P = −ΔF/ΔV, where one GPa times one Å³ is 6.2415 meV. The static energy ΔE gives a second estimate, without vibrations or the orderings' entropy.

No new runs are needed for this. A static energy is that of the polymorph's lowest state, as it was relaxed for the ranking in r²SCAN+rVV10, with no spin–orbit coupling, and a volume is the mean over its states by their shares at 300 K. The free energies are those of the polymorphs' ranking, which adds the learned potential's harmonic vibrations and the orderings' entropy to DFT's energies. A relaxation settles a volume only roughly, so a ΔV within a chosen 0.5%, here 0.067 Å³/atom, is taken to leave the crossing unresolved.

| polymorph | volume (Å³/atom) | ΔV (Å³/atom) | ΔF at 300 K (meV/atom) | static ΔE (meV/atom) | crossing at 300 K (GPa) | static crossing (GPa) |
| --- | --- | --- | --- | --- | --- | --- |
| F1 | 13.485 | 0.000 | 0.00 | 0.00 | — | — |
| F3 | 13.928 | +0.443 | +2.95 | +2.68 | none | none |
| S27 | 13.691 | +0.206 | +5.24 | +3.69 | none | none |
| S67 | 13.587 | +0.102 | +8.71 | +8.28 | none | none |
| S64 | 13.581 | +0.096 | +8.78 | +8.28 | none | none |
| S2419 | 13.018 | -0.467 | +30.30 | +29.37 | 10.40 | 10.08 |
| S1903 | 15.074 | +1.589 | +35.45 | +31.33 | none | none |

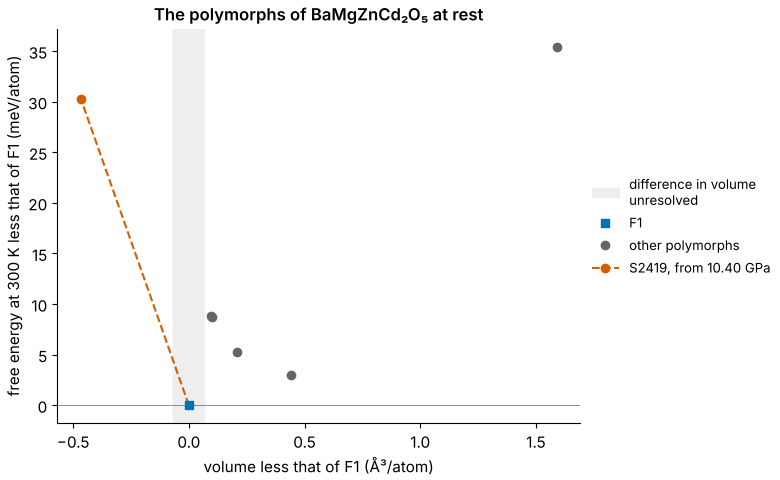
Each polymorph's free energy at 300 K against its static volume, both counted from those of F1. Pressure favours the points to the left. A dashed line leads to each polymorph that takes over, and its steepness is proportional to the pressure at which it does.

First order neglects that two polymorphs may compress differently, so it holds only at a pressure that is small beside the bulk modulus. That of F1's main ordering is 124.7 GPa, and the order is followed to a fifth of it, 24.9 GPa. At 300 K, S2419 takes over from F1 at 30.30/(0.467 × 6.2415) = 10.40 GPa. Moving their difference in volume by 0.067 either way makes that 9.09 to 12.14 GPa, and each meV per atom of error in their free energies moves it by 0.34 GPa.

### How far to trust it

The thermal terms are the learned potential's and harmonic, which is poor for a polymorph with soft modes, and nothing here measures their error. The volumes are static ones at rest, so thermal expansion is left out. Only polymorphs that were calculated in DFT are compared, so a denser one that is high at rest would be missed, and so would decomposition into other compounds.
